# The electronic structure of Cd5Bi6PbO18F6, state by state (part 2 of 2)

The nominal charges in Cd5Bi6PbO18F6 are Cd +2, Bi +5, Pb +2, O -2 and F -1. A search with a learned interatomic potential found its low states, of which a few were chosen to stand for the rest. The states were relaxed in DFT (VASP 6.6.1, r²SCAN+rVV10, PAW, a cutoff of 600 eV, no spin-orbit coupling and no U), keeping their symmetry. They were picked by the potential's energies, as the lowest states of the close polymorphs and of some unlike ones, with samples of the orderings, so some low states are left out. The relaxations used a coarser k-mesh than the final energies and bands. Spins started parallel, so other magnetic orders weren't tried here. A structure is given by its space group, its conventional cell in Å and degrees, and one atom of each site, with its Wyckoff position and fractional coordinates. Wave vectors and meshes refer to the primitive cell that was calculated, which isn't always the one printed. An atom's neighbours are those within 1.2 times the distance of its nearest, with each distance scaled by the two atoms' covalent radii, and any within the sum of those radii.

F1-SQS, a special quasirandom structure of polymorph F1, has 36 atoms in the cell that was calculated.
Relaxed:
P1; a 5.687, b 7.497, c 12.788, α 88.9, β 78.6, γ 89.1
Cd 0.736 0.473 0.925
Cd 0.096 0.295 0.390
Cd 0.127 0.803 0.373
Cd 0.919 0.081 0.648
Cd 0.142 0.261 0.103
Bi 0.830 0.000 0.951
Bi 0.354 0.282 0.772
Bi 0.493 0.943 0.523
Bi 0.436 0.779 0.781
Bi 0.631 0.070 0.238
Bi 0.278 0.732 0.074
Pb 0.970 0.579 0.635
O 0.916 0.230 0.263
O 0.278 0.764 0.630
O 0.056 0.556 0.461
O 0.148 0.845 0.941
O 0.764 0.811 0.634
O 0.350 0.473 0.010
O 0.364 0.848 0.223
O 0.653 0.055 0.826
O 0.635 0.503 0.758
O 0.726 0.562 0.241
O 0.156 0.042 0.475
O 0.893 0.990 0.109
O 0.807 0.562 0.146
O 0.120 0.330 0.651
O 0.972 0.254 0.948
O 0.542 0.143 0.631
O 0.630 0.759 0.972
O 0.646 0.549 0.507
F 0.379 0.333 0.239
F 0.135 0.017 0.775
F 0.090 0.579 0.806
F 0.777 0.856 0.334
F 0.597 0.404 0.446
F 0.484 0.099 0.056
Cd has 4 to 6 O/F at 2.14–2.49 Å; Bi has 4 to 7 O/F at 2.08–2.57 Å (uncounted ones from 2.42); Pb has 5 O at 2.06–2.29 Å; O–O contacts of 1.21 Å; O–F contacts of 1.41 Å.
By those neighbours, the Cd polyhedra share corners and edges with one another and form sheets; the Bi polyhedra share corners and edges with one another and form sheets; no two Pb share an anion. All the bonds between cations and anions together form isolated groups and a three-dimensional network.
Volume 14.84 Å³/atom. Energy +185.9 meV/atom above DFT's lowest, where the learned potential had +212.0 above its own lowest of these.
On the final k-mesh, 4×3×2, the largest force is 0.036 eV/Å.
The gap is 0.72 eV, and the smallest direct one 0.72 eV.
The valence top lies at k = (0.500, 0.000, 0.000) in the calculated cell's axes in the down spin, and is 62% O p, 20% Bi s, 7% F p and 4% Bi p. Its inverse masses along x, y and z are 0.24, 0.09 and 0.20 per electron mass.
The conduction bottom lies at k = (0.500, 0.000, 0.500) in the calculated cell's axes in the down spin, and is 85% O p and 10% F p. Its inverse masses along x, y and z are 0.27, 0.09 and 0.05 per electron mass.
The net moment's size is 2.00 μB for the 36 atoms, with O -0.36 to 0.94, F -0.03 to 0.05 and Bi -0.08 to 0.00 in the atoms' spheres.
The relaxation and the bands in r²SCAN+rVV10 took 15024 s on 16 CPU cores (AMD EPYC).

F2-1, one ordering of polymorph F2, has 36 atoms in the cell that was calculated.
Its relaxation, from the learned potential's structure, with the volume in Å³/atom, the pressure in GPa, the largest force in eV/Å and the energy in meV/atom above the last step's:
14.920 +1.83 0.574 +3.21
14.623 +2.91 0.566 +4.00
14.909 +0.24 0.125 +0.22
14.902 -0.02 0.053 +0.05
14.910 -0.13 0.039 0.00
Relaxed:
P1; a 5.563, b 7.634, c 12.893, α 93.0, β 100.4, γ 93.1
Cd 0.787 0.547 0.931
Cd 0.110 0.213 0.539
Cd 0.174 0.790 0.791
Cd 0.504 0.045 0.393
Cd 0.941 0.067 0.267
Bi 0.806 0.042 0.941
Bi 0.230 0.333 0.824
Bi 0.614 0.487 0.655
Bi 0.040 0.772 0.483
Bi 0.394 0.267 0.093
Bi 0.290 0.814 0.106
Pb 0.668 0.020 0.666
O 0.360 0.941 0.538
O 0.932 0.490 0.777
O 0.032 0.791 0.946
O 0.903 0.812 0.633
O 0.550 0.288 0.933
O 0.747 0.243 0.585
O 0.551 0.924 0.798
O 0.436 0.565 0.801
O 0.955 0.455 0.179
O 0.884 0.005 0.436
O 0.431 0.543 0.314
O 0.117 0.076 0.131
O 0.896 0.544 0.250
O 0.010 0.094 0.795
O 0.500 0.009 0.045
O 0.092 0.341 0.969
O 0.393 0.250 0.692
O 0.532 0.579 0.404
F 0.629 0.228 0.276
F 0.230 0.249 0.383
F 0.560 0.635 0.048
F 0.173 0.506 0.573
F 0.195 0.849 0.317
F 0.622 0.865 0.244
Cd has 5 or 6 O/F at 2.13–2.57 Å (uncounted ones from 2.50); Bi has 3 to 6 O/F at 2.09–2.68 Å (uncounted ones from 2.48); Pb has 6 O at 2.09–2.44 Å; O–O contacts of 1.21 Å.
By those neighbours, the Cd polyhedra share corners and edges with one another and form chains; the Bi polyhedra share corners and edges with one another and form isolated groups and chains; no two Pb share an anion. All the bonds between cations and anions together form isolated groups and a three-dimensional network.

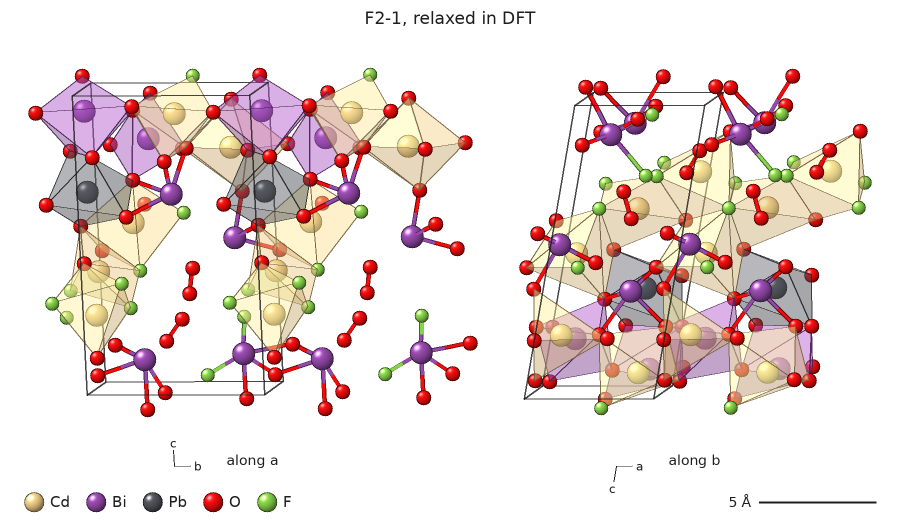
F2-1, relaxed in DFT, seen along a (left) and along b (right), with its conventional cell outlined. Polyhedra are drawn round Cd, Bi and Pb where four to nine neighbours enclose it.

Volume 14.91 Å³/atom. Energy +6.5 meV/atom above DFT's lowest, where the learned potential had +12.5 above its own lowest of these.
On the final k-mesh, 4×3×2, the largest force is 0.037 eV/Å.
The gap is 1.06 eV, and the smallest direct one 1.13 eV.
The valence top lies at k = (0.500, 0.333, 0.000) in the calculated cell's axes in the down spin, and is 71% O p and 21% Bi s. Its inverse masses along x, y and z are 0.23, 0.08 and 0.05 per electron mass.
The conduction bottom lies at k = (0.000, 0.000, 0.500) in the calculated cell's axes in the down spin, and is 92% O p. Its inverse masses along x, y and z are 0.34, 0.03 and 0.12 per electron mass.
The net moment's size is 4.00 μB for the 36 atoms, with O 0.00 to 0.91 in the atoms' spheres.
The relaxation and the bands in r²SCAN+rVV10 took 6237 s on 16 CPU cores (Intel(R) Xeon(R) Processor).
The density of states per eV and atom, smeared by 0.1 eV, against the energy in eV from the valence top. An orbital's share counts only what lies in the atoms' spheres. Energies with no states are left out. Columns: total, O p, F p, Cd s, Cd d, Bi p, up, down.
-8.0: 0.02 0.01 0.00 0.00 0.00 0.00 0.00 0.02
-7.8: 0.17 0.11 0.00 0.00 0.01 0.00 0.01 0.16
-7.6: 0.19 0.09 0.00 0.00 0.03 0.00 0.05 0.14
-7.4: 0.17 0.03 0.00 0.00 0.07 0.00 0.08 0.10
-7.2: 0.42 0.03 0.03 0.00 0.30 0.00 0.20 0.22
-7.0: 0.95 0.06 0.07 0.00 0.72 0.01 0.46 0.49
-6.8: 1.61 0.10 0.07 0.00 1.28 0.01 0.80 0.81
-6.6: 1.89 0.13 0.05 0.00 1.54 0.01 0.90 0.99
-6.4: 1.70 0.12 0.03 0.00 1.39 0.01 0.82 0.87
-6.2: 0.77 0.16 0.01 0.00 0.49 0.00 0.27 0.49
-6.0: 0.16 0.09 0.00 0.00 0.04 0.00 0.01 0.15
-5.8: 0.01 0.00 0.00 0.00 0.00 0.00 0.00 0.01
-5.2: 0.05 0.02 0.01 0.00 0.01 0.01 0.03 0.02
-5.0: 0.31 0.10 0.05 0.01 0.03 0.03 0.16 0.15
-4.8: 0.59 0.16 0.14 0.03 0.05 0.05 0.31 0.29
-4.6: 0.71 0.17 0.20 0.03 0.06 0.05 0.35 0.35
-4.4: 0.64 0.17 0.16 0.02 0.05 0.04 0.32 0.32
-4.2: 0.58 0.16 0.15 0.01 0.04 0.04 0.29 0.29
-4.0: 0.62 0.17 0.17 0.01 0.04 0.04 0.32 0.30
-3.8: 0.78 0.20 0.25 0.01 0.04 0.04 0.39 0.39
-3.6: 0.82 0.21 0.29 0.01 0.04 0.04 0.41 0.42
-3.4: 0.77 0.20 0.28 0.01 0.04 0.03 0.39 0.39
-3.2: 0.73 0.19 0.28 0.01 0.03 0.03 0.37 0.36
-3.0: 0.74 0.18 0.31 0.01 0.04 0.02 0.37 0.36
-2.8: 0.76 0.24 0.26 0.01 0.03 0.03 0.38 0.38
-2.6: 0.75 0.28 0.22 0.00 0.03 0.03 0.38 0.37
-2.4: 0.75 0.30 0.20 0.00 0.04 0.02 0.37 0.38
-2.2: 0.74 0.34 0.15 0.00 0.04 0.02 0.39 0.35
-2.0: 0.81 0.46 0.09 0.00 0.03 0.02 0.47 0.33
-1.8: 0.86 0.54 0.06 0.00 0.03 0.02 0.52 0.35
-1.6: 0.92 0.59 0.05 0.00 0.03 0.01 0.52 0.40
-1.4: 0.81 0.52 0.03 0.00 0.03 0.01 0.41 0.39
-1.2: 0.71 0.45 0.03 0.00 0.04 0.01 0.36 0.36
-1.0: 0.78 0.48 0.04 0.00 0.05 0.02 0.39 0.39
-0.8: 0.61 0.36 0.04 0.00 0.03 0.02 0.31 0.30
-0.6: 0.45 0.25 0.04 0.00 0.02 0.02 0.23 0.23
-0.4: 0.11 0.06 0.01 0.00 0.01 0.00 0.06 0.05
-0.2: 0.09 0.05 0.00 0.00 0.00 0.00 0.04 0.04
0.0: 0.18 0.11 0.00 0.00 0.00 0.00 0.09 0.09
0.2: 0.01 0.01 0.00 0.00 0.00 0.00 0.01 0.01
1.0: 0.04 0.03 0.00 0.00 0.00 0.00 0.00 0.04
1.2: 0.13 0.09 0.00 0.00 0.00 0.00 0.00 0.13
1.4: 0.19 0.14 0.00 0.00 0.00 0.00 0.00 0.19
1.6: 0.22 0.15 0.00 0.00 0.00 0.00 0.03 0.20
1.8: 0.16 0.09 0.00 0.00 0.00 0.01 0.07 0.09
2.0: 0.10 0.05 0.00 0.00 0.00 0.00 0.05 0.05
2.2: 0.13 0.05 0.00 0.00 0.00 0.01 0.07 0.06
2.4: 0.12 0.05 0.00 0.00 0.00 0.01 0.05 0.06
2.6: 0.01 0.00 0.00 0.00 0.00 0.00 0.00 0.01
3.6: 0.06 0.01 0.00 0.01 0.00 0.01 0.04 0.02
3.8: 0.20 0.02 0.01 0.02 0.00 0.04 0.10 0.10
4.0: 0.19 0.03 0.01 0.02 0.00 0.04 0.10 0.10
4.2: 0.25 0.04 0.01 0.02 0.00 0.06 0.14 0.11
4.4: 0.30 0.05 0.01 0.02 0.00 0.07 0.15 0.15
4.6: 0.35 0.06 0.01 0.02 0.00 0.09 0.18 0.17
4.8: 0.32 0.05 0.01 0.02 0.00 0.08 0.15 0.17
5.0: 0.30 0.05 0.01 0.02 0.00 0.08 0.16 0.15
5.2: 0.32 0.06 0.01 0.03 0.00 0.08 0.16 0.16
5.4: 0.32 0.05 0.01 0.02 0.00 0.08 0.16 0.16
5.6: 0.30 0.05 0.01 0.02 0.00 0.08 0.15 0.15
5.8: 0.34 0.06 0.01 0.02 0.00 0.10 0.17 0.17
6.0: 0.32 0.06 0.01 0.02 0.00 0.09 0.16 0.16
6.2: 0.33 0.06 0.01 0.04 0.00 0.08 0.16 0.17
6.4: 0.36 0.07 0.02 0.05 0.00 0.09 0.18 0.18
6.6: 0.30 0.05 0.01 0.04 0.00 0.08 0.14 0.15
6.8: 0.30 0.05 0.01 0.03 0.00 0.08 0.15 0.15
7.0: 0.37 0.07 0.02 0.05 0.00 0.10 0.19 0.19
7.2: 0.28 0.05 0.01 0.03 0.00 0.07 0.14 0.14
7.4: 0.29 0.05 0.01 0.03 0.00 0.07 0.15 0.15
7.6: 0.29 0.05 0.01 0.01 0.00 0.07 0.14 0.15
7.8: 0.22 0.04 0.01 0.01 0.00 0.05 0.11 0.11
8.0: 0.14 0.02 0.00 0.00 0.00 0.03 0.07 0.07
8.2: 0.17 0.03 0.00 0.00 0.00 0.02 0.09 0.08
8.4: 0.24 0.04 0.01 0.01 0.00 0.03 0.12 0.12
8.6: 0.18 0.03 0.00 0.00 0.00 0.02 0.10 0.08
8.8: 0.29 0.04 0.01 0.00 0.01 0.03 0.16 0.13
9.0: 0.33 0.05 0.01 0.00 0.01 0.03 0.16 0.17
9.2: 0.30 0.05 0.01 0.00 0.00 0.03 0.16 0.15
9.4: 0.33 0.05 0.01 0.01 0.00 0.03 0.17 0.15
9.6: 0.40 0.06 0.01 0.01 0.01 0.04 0.23 0.17
9.8: 0.34 0.06 0.01 0.01 0.00 0.04 0.20 0.15
10.0: 0.32 0.04 0.01 0.01 0.00 0.03 0.14 0.18
10.2: 0.32 0.04 0.01 0.01 0.00 0.03 0.14 0.18

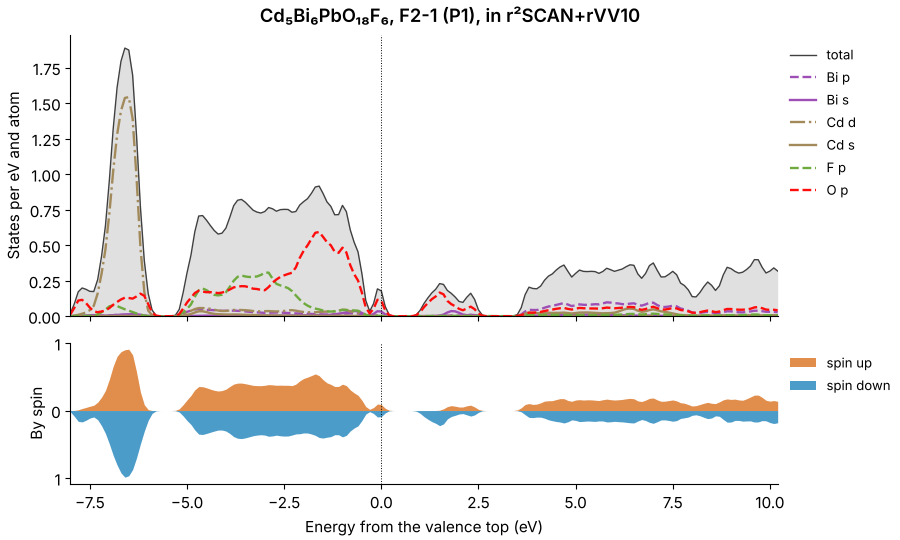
Density of states of F2-1, smeared by 0.1 eV. The gap on the k-mesh is 1.06 eV. The valence top has most weight on O p, and the conduction bottom on O p. No bands along a path were calculated for this cell of 36 atoms.

F2-19, an ordering of polymorph F2, has 36 atoms in the cell that was calculated.
Its relaxation, from the learned potential's structure, with the volume in Å³/atom, the pressure in GPa, the largest force in eV/Å and the energy in meV/atom above the last step's:
14.865 +1.93 0.576 +3.51
14.570 +3.10 0.613 +4.43
14.892 +0.26 0.265 +0.36
14.791 +0.12 0.138 +0.45
14.835 +0.04 0.033 0.00
Relaxed:
P1; a 5.537, b 7.553, c 13.109, α 85.8, β 78.0, γ 86.3
Cd 0.131 0.050 0.052
Cd 0.134 0.544 0.073
Cd 0.449 0.210 0.456
Cd 0.630 0.784 0.208
Cd 0.917 0.082 0.578
Bi 0.064 0.497 0.342
Bi 0.473 0.770 0.514
Bi 0.027 0.025 0.322
Bi 0.682 0.282 0.918
Bi 0.339 0.059 0.753
Bi 0.791 0.819 0.904
Pb 0.599 0.327 0.178
O 0.206 0.936 0.452
O 0.850 0.502 0.227
O 0.893 0.798 0.053
O 0.762 0.819 0.376
O 0.392 0.273 0.062
O 0.851 0.222 0.419
O 0.260 0.914 0.204
O 0.354 0.562 0.206
O 0.204 0.475 0.824
O 0.547 0.006 0.578
O 0.862 0.554 0.686
O 0.988 0.072 0.894
O 0.326 0.495 0.736
O 0.798 0.084 0.212
O 0.498 0.020 0.918
O 0.885 0.338 0.035
O 0.291 0.243 0.309
O 0.905 0.607 0.595
F 0.709 0.203 0.722
F 0.180 0.277 0.599
F 0.481 0.635 0.973
F 0.454 0.509 0.419
F 0.082 0.889 0.688
F 0.496 0.798 0.764
Cd has 6 or 7 O/F at 2.17–2.55 Å; Bi has 4 or 6 O/F at 2.00–2.50 Å (uncounted ones from 2.58); Pb has 6 O at 2.15–2.25 Å; O–O contacts of 1.21 Å.
By those neighbours, the Cd polyhedra share corners and edges with one another and form chains and sheets; the Bi polyhedra share corners and edges with one another and form chains; no two Pb share an anion. All the bonds between cations and anions together form isolated groups and a three-dimensional network.

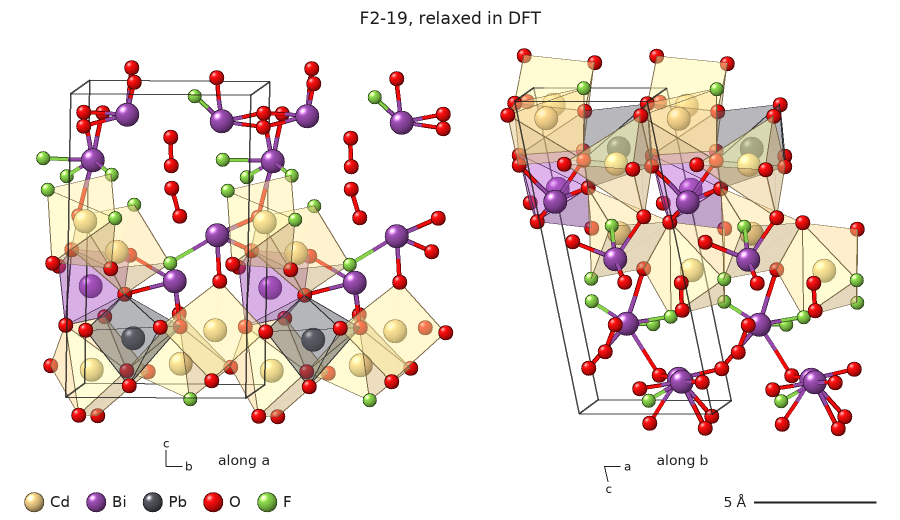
F2-19, relaxed in DFT, seen along a (left) and along b (right), with its conventional cell outlined. Polyhedra are drawn round Cd, Bi and Pb where four to nine neighbours enclose it.

Volume 14.84 Å³/atom. Energy +13.2 meV/atom above DFT's lowest, where the learned potential had +19.4 above its own lowest of these.
On the final k-mesh, 4×3×2, the largest force is 0.026 eV/Å.
The gap is 1.17 eV, and the smallest direct one 1.26 eV.
The valence top lies at k = (0.500, 0.000, 0.500) in the calculated cell's axes in the down spin, and is 78% O p, 8% Cd d and 6% Bi s. Its inverse masses along x, y and z are 0.13, 0.55 and 0.12 per electron mass.
The conduction bottom lies at k = (0.000, 0.000, 0.500) in the calculated cell's axes in the down spin, and is 91% O p. Its inverse masses along x, y and z are 0.24, 0.13 and 0.22 per electron mass.
The net moment's size is 4.00 μB for the 36 atoms, with O 0.00 to 0.91 in the atoms' spheres.
The relaxation and the bands in r²SCAN+rVV10 took 4504 s on 16 CPU cores (AMD EPYC).
The density of states per eV and atom, smeared by 0.1 eV, against the energy in eV from the valence top. An orbital's share counts only what lies in the atoms' spheres. Energies with no states are left out. Columns: total, O p, F p, Cd s, Cd d, Bi p, up, down.
-8.0: 0.01 0.01 0.00 0.00 0.00 0.00 0.01 0.00
-7.8: 0.03 0.02 0.00 0.00 0.00 0.00 0.00 0.03
-7.6: 0.18 0.13 0.00 0.00 0.00 0.00 0.00 0.18
-7.4: 0.13 0.07 0.00 0.00 0.02 0.00 0.03 0.10
-7.2: 0.32 0.04 0.01 0.00 0.19 0.00 0.16 0.17
-7.0: 0.55 0.04 0.03 0.00 0.40 0.00 0.27 0.28
-6.8: 0.87 0.06 0.04 0.00 0.66 0.01 0.42 0.45
-6.6: 1.10 0.11 0.04 0.00 0.83 0.01 0.52 0.59
-6.4: 1.47 0.15 0.03 0.00 1.13 0.01 0.68 0.79
-6.2: 1.28 0.15 0.02 0.00 0.97 0.01 0.57 0.70
-6.0: 1.28 0.13 0.01 0.00 1.02 0.01 0.58 0.70
-5.8: 0.76 0.07 0.00 0.00 0.61 0.00 0.35 0.41
-5.6: 0.08 0.01 0.00 0.00 0.07 0.00 0.04 0.04
-5.2: 0.01 0.00 0.00 0.00 0.00 0.00 0.01 0.01
-5.0: 0.19 0.04 0.06 0.01 0.02 0.01 0.10 0.09
-4.8: 0.37 0.07 0.12 0.02 0.03 0.03 0.19 0.18
-4.6: 0.49 0.12 0.14 0.01 0.04 0.04 0.25 0.25
-4.4: 0.63 0.15 0.18 0.02 0.05 0.05 0.32 0.31
-4.2: 0.64 0.16 0.18 0.02 0.05 0.05 0.32 0.31
-4.0: 0.62 0.17 0.16 0.02 0.05 0.04 0.30 0.32
-3.8: 0.70 0.19 0.20 0.01 0.04 0.05 0.35 0.35
-3.6: 0.69 0.18 0.23 0.01 0.04 0.04 0.35 0.34
-3.4: 0.74 0.19 0.27 0.01 0.03 0.03 0.37 0.36
-3.2: 0.80 0.18 0.34 0.01 0.03 0.02 0.41 0.40
-3.0: 0.84 0.20 0.36 0.01 0.03 0.02 0.42 0.42
-2.8: 0.82 0.22 0.33 0.01 0.03 0.02 0.41 0.41
-2.6: 0.75 0.26 0.24 0.01 0.03 0.02 0.37 0.38
-2.4: 0.70 0.29 0.16 0.01 0.03 0.02 0.35 0.35
-2.2: 0.69 0.33 0.11 0.01 0.03 0.02 0.35 0.34
-2.0: 0.72 0.39 0.10 0.00 0.03 0.02 0.41 0.31
-1.8: 0.70 0.41 0.07 0.00 0.02 0.02 0.44 0.26
-1.6: 0.82 0.50 0.06 0.00 0.03 0.02 0.49 0.33
-1.4: 0.74 0.45 0.05 0.00 0.03 0.02 0.39 0.35
-1.2: 0.71 0.43 0.04 0.00 0.03 0.02 0.36 0.36
-1.0: 0.70 0.42 0.04 0.00 0.04 0.02 0.35 0.35
-0.8: 0.66 0.40 0.04 0.00 0.04 0.02 0.33 0.33
-0.6: 0.69 0.42 0.03 0.00 0.03 0.02 0.35 0.34
-0.4: 0.63 0.40 0.02 0.00 0.03 0.02 0.32 0.32
-0.2: 0.44 0.27 0.02 0.00 0.02 0.01 0.22 0.22
0.0: 0.16 0.10 0.00 0.00 0.01 0.00 0.08 0.08
0.2: 0.01 0.00 0.00 0.00 0.00 0.00 0.00 0.00
1.0: 0.01 0.00 0.00 0.00 0.00 0.00 0.00 0.01
1.2: 0.08 0.06 0.00 0.00 0.00 0.00 0.00 0.08
1.4: 0.19 0.14 0.00 0.00 0.00 0.00 0.00 0.19
1.6: 0.26 0.19 0.00 0.00 0.00 0.00 0.02 0.24
1.8: 0.17 0.10 0.00 0.00 0.00 0.01 0.07 0.10
2.0: 0.12 0.06 0.00 0.00 0.00 0.01 0.05 0.07
2.2: 0.01 0.00 0.00 0.00 0.00 0.00 0.00 0.00
2.8: 0.05 0.02 0.00 0.00 0.00 0.00 0.03 0.02
3.0: 0.16 0.07 0.00 0.00 0.00 0.01 0.08 0.08
3.2: 0.06 0.03 0.00 0.00 0.00 0.00 0.03 0.03
3.8: 0.02 0.00 0.00 0.00 0.00 0.00 0.01 0.01
4.0: 0.13 0.02 0.01 0.02 0.00 0.03 0.07 0.05
4.2: 0.20 0.03 0.01 0.02 0.00 0.05 0.11 0.09
4.4: 0.33 0.05 0.01 0.02 0.00 0.09 0.18 0.16
4.6: 0.36 0.06 0.01 0.02 0.00 0.09 0.18 0.17
4.8: 0.36 0.06 0.01 0.02 0.00 0.09 0.18 0.18
5.0: 0.33 0.05 0.02 0.02 0.00 0.09 0.16 0.18
5.2: 0.33 0.05 0.01 0.02 0.00 0.09 0.16 0.16
5.4: 0.32 0.05 0.01 0.02 0.00 0.08 0.16 0.16
5.6: 0.27 0.05 0.01 0.02 0.00 0.07 0.13 0.14
5.8: 0.28 0.05 0.01 0.03 0.00 0.08 0.14 0.14
6.0: 0.28 0.05 0.01 0.03 0.00 0.07 0.15 0.14
6.2: 0.38 0.07 0.01 0.05 0.00 0.10 0.19 0.19
6.4: 0.33 0.06 0.01 0.05 0.00 0.08 0.16 0.17
6.6: 0.31 0.05 0.01 0.04 0.00 0.08 0.15 0.15
6.8: 0.38 0.07 0.01 0.05 0.00 0.09 0.19 0.19
7.0: 0.29 0.05 0.01 0.04 0.00 0.08 0.14 0.15
7.2: 0.28 0.05 0.01 0.03 0.00 0.08 0.14 0.14
7.4: 0.29 0.05 0.01 0.03 0.00 0.08 0.14 0.14
7.6: 0.20 0.03 0.01 0.02 0.00 0.06 0.09 0.10
7.8: 0.29 0.05 0.01 0.02 0.00 0.07 0.15 0.13
8.0: 0.32 0.05 0.01 0.02 0.00 0.06 0.16 0.16
8.2: 0.22 0.03 0.01 0.01 0.00 0.03 0.11 0.11
8.4: 0.32 0.05 0.01 0.01 0.00 0.04 0.16 0.15
8.6: 0.19 0.03 0.00 0.01 0.00 0.03 0.09 0.10
8.8: 0.16 0.03 0.00 0.00 0.00 0.02 0.09 0.07
9.0: 0.25 0.04 0.00 0.01 0.00 0.03 0.14 0.10
9.2: 0.28 0.05 0.00 0.01 0.00 0.03 0.15 0.13
9.4: 0.24 0.05 0.00 0.01 0.00 0.02 0.12 0.12
9.6: 0.20 0.04 0.00 0.00 0.00 0.02 0.10 0.11
9.8: 0.28 0.05 0.00 0.01 0.00 0.02 0.15 0.12
10.0: 0.32 0.05 0.01 0.01 0.01 0.03 0.18 0.14
10.2: 0.32 0.05 0.01 0.01 0.01 0.02 0.16 0.17
10.4: 0.31 0.04 0.01 0.01 0.00 0.02 0.14 0.18
10.6: 0.27 0.03 0.01 0.01 0.00 0.02 0.13 0.14

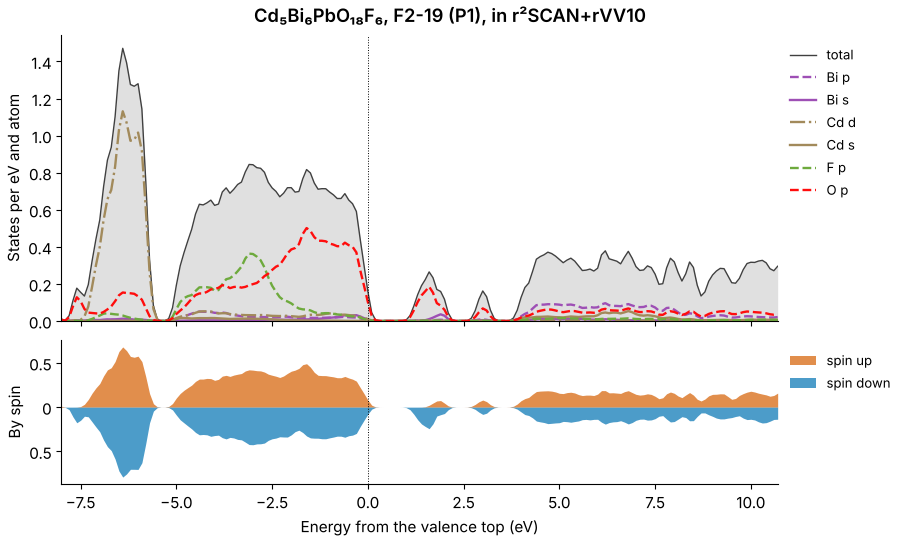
Density of states of F2-19, smeared by 0.1 eV. The gap on the k-mesh is 1.17 eV. The valence top has most weight on O p, and the conduction bottom on O p. No bands along a path were calculated for this cell of 36 atoms.

F2-45, an ordering of polymorph F2, has 36 atoms in the cell that was calculated.
The relaxation didn't finish. Its last structure:
P1; a 5.512, b 7.755, c 12.964, α 92.5, β 100.7, γ 94.8
Cd 0.195 0.786 0.788
Cd 0.451 0.007 0.369
Cd 0.652 0.520 0.668
Cd 0.889 0.013 0.220
Cd 0.322 0.821 0.083
Bi 0.240 0.324 0.817
Bi 0.805 0.544 0.943
Bi 0.074 0.241 0.514
Bi 0.012 0.779 0.498
Bi 0.654 0.025 0.659
Bi 0.417 0.255 0.095
Pb 0.836 0.049 0.939
O 0.281 0.996 0.523
O 0.972 0.502 0.804
O 0.015 0.810 0.936
O 0.880 0.779 0.645
O 0.560 0.276 0.927
O 0.794 0.292 0.600
O 0.545 0.953 0.812
O 0.481 0.566 0.824
O 0.015 0.481 0.179
O 0.807 0.005 0.474
O 0.469 0.513 0.335
O 0.142 0.054 0.108
O 0.926 0.501 0.257
O 0.012 0.090 0.790
O 0.620 0.028 0.064
O 0.091 0.295 0.967
O 0.345 0.280 0.673
O 0.467 0.579 0.421
F 0.637 0.196 0.274
F 0.167 0.194 0.330
F 0.463 0.584 0.048
F 0.338 0.684 0.616
F 0.111 0.826 0.311
F 0.568 0.828 0.246
Cd has 5 or 6 O/F at 2.12–2.46 Å; Bi has 4 to 6 O/F at 2.08–2.69 Å (uncounted ones from 2.49); Pb has 7 O at 2.13–2.50 Å; O–O contacts of 1.21 Å.
By those neighbours, the Cd polyhedra share corners and edges with one another and form chains; the Bi polyhedra share corners and edges with one another and form chains; no two Pb share an anion. All the bonds between cations and anions together form isolated groups and a three-dimensional network.
Volume 15.05 Å³/atom. Energy +24.5 meV/atom above DFT's lowest, where the learned potential had +23.7 above its own lowest of these.
On the final k-mesh, 4×3×2, the largest force is 0.051 eV/Å.
The gap is 0.87 eV, and the smallest direct one 0.91 eV.
The valence top lies at k = (0.000, 0.333, 0.000) in the calculated cell's axes in the up spin, and is 68% O p and 21% Bi s. Its inverse masses along x, y and z are 0.20, 0.06 and 0.05 per electron mass.
The conduction bottom lies at k = (0.500, 0.000, 0.000) in the calculated cell's axes in the down spin, and is 94% O p. Its inverse masses along x, y and z are 0.08, 0.10 and 0.04 per electron mass.
The net moment's size is 4.00 μB for the 36 atoms, with O 0.00 to 0.92 in the atoms' spheres.
The relaxation and the bands in r²SCAN+rVV10 took 8779 s on 16 CPU cores (AMD EPYC), not counting earlier runs of it.

F2-6, an ordering of polymorph F2, has 36 atoms in the cell that was calculated.
Its relaxation, from the learned potential's structure, with the volume in Å³/atom, the pressure in GPa, the largest force in eV/Å and the energy in meV/atom above the last step's:
14.701 +1.93 0.575 +2.88
14.997 +0.76 0.566 +3.74
14.770 -0.10 0.109 +0.18
14.741 -0.02 0.123 +0.23
14.765 -0.06 0.026 0.00
Relaxed:
P1; a 5.533, b 7.520, c 13.023, α 91.9, β 100.3, γ 93.7
Cd 0.830 0.042 0.945
Cd 0.804 0.534 0.932
Cd 0.470 0.033 0.379
Cd 0.625 0.522 0.667
Cd 0.896 0.036 0.227
Bi 0.230 0.323 0.824
Bi 0.092 0.249 0.523
Bi 0.182 0.779 0.787
Bi 0.998 0.783 0.484
Bi 0.408 0.263 0.086
Bi 0.320 0.803 0.101
Pb 0.645 0.041 0.667
O 0.304 0.990 0.535
O 0.957 0.502 0.782
O 0.090 0.788 0.945
O 0.797 0.793 0.615
O 0.544 0.263 0.933
O 0.768 0.271 0.594
O 0.555 0.925 0.799
O 0.447 0.567 0.821
O 0.973 0.441 0.180
O 0.846 0.028 0.454
O 0.429 0.526 0.323
O 0.130 0.054 0.108
O 0.908 0.521 0.251
O 0.001 0.090 0.790
O 0.585 0.004 0.074
O 0.092 0.330 0.969
O 0.357 0.260 0.683
O 0.497 0.547 0.416
F 0.631 0.217 0.274
F 0.173 0.216 0.343
F 0.625 0.632 0.058
F 0.259 0.623 0.605
F 0.149 0.843 0.315
F 0.620 0.836 0.271
Cd has 6 or 7 O/F at 2.14–2.50 Å; Bi has 4 to 6 O/F at 2.08–2.61 Å (uncounted ones from 2.47); Pb has 6 O at 2.08–2.40 Å; O–O contacts of 1.21 Å.
By those neighbours, the Cd polyhedra share corners and edges with one another and form sheets; the Bi polyhedra share corners and edges with one another and form chains; no two Pb share an anion. All the bonds between cations and anions together form isolated groups and a three-dimensional network.

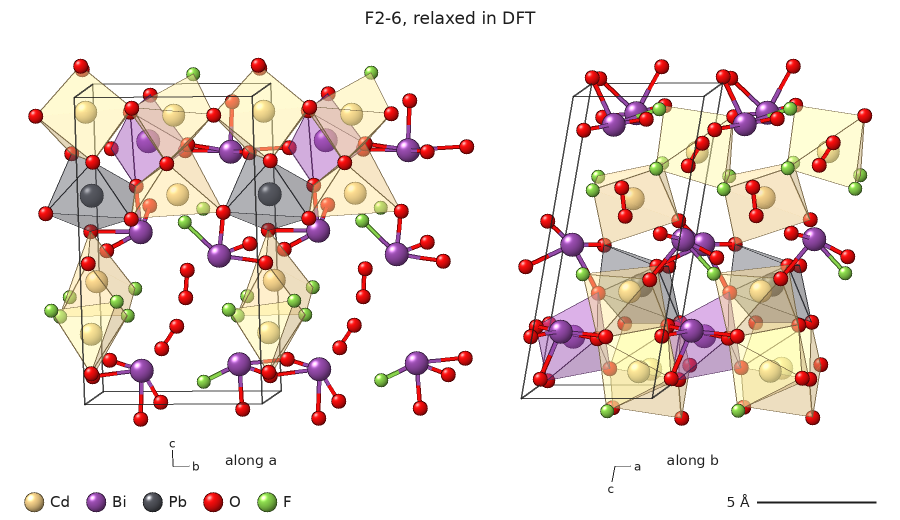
F2-6, relaxed in DFT, seen along a (left) and along b (right), with its conventional cell outlined. Polyhedra are drawn round Cd, Bi and Pb where four to nine neighbours enclose it.

Volume 14.76 Å³/atom. Energy +9.7 meV/atom above DFT's lowest, where the learned potential had +16.3 above its own lowest of these.
On the final k-mesh, 4×3×2, the largest force is 0.028 eV/Å.
The gap is 1.05 eV, and the smallest direct one 1.21 eV.
The valence top lies at k = (0.500, 0.333, 0.500) in the calculated cell's axes in the up spin, and is 68% O p, 19% Bi s and 4% Bi p. Its inverse masses along x, y and z are 0.26, 0.21 and 0.04 per electron mass.
The conduction bottom lies at k = (0.000, 0.000, 0.500) in the calculated cell's axes in the down spin, and is 92% O p. Its inverse masses along x, y and z are 0.13, 0.09 and 0.06 per electron mass.
The net moment's size is 4.00 μB for the 36 atoms, with O 0.00 to 0.94 in the atoms' spheres.
The relaxation and the bands in r²SCAN+rVV10 took 6198 s on 16 CPU cores (Intel(R) Xeon(R) Processor).
The density of states per eV and atom, smeared by 0.1 eV, against the energy in eV from the valence top. An orbital's share counts only what lies in the atoms' spheres. Energies with no states are left out. Columns: total, O p, F p, Cd s, Cd d, Bi p, up, down.
-8.0: 0.05 0.03 0.00 0.00 0.00 0.00 0.00 0.05
-7.8: 0.18 0.11 0.00 0.00 0.01 0.00 0.01 0.16
-7.6: 0.16 0.07 0.00 0.00 0.02 0.00 0.04 0.12
-7.4: 0.34 0.04 0.02 0.00 0.19 0.00 0.15 0.19
-7.2: 0.94 0.06 0.08 0.00 0.68 0.01 0.46 0.48
-7.0: 1.22 0.08 0.06 0.00 0.94 0.01 0.60 0.61
-6.8: 1.72 0.11 0.06 0.00 1.38 0.01 0.84 0.88
-6.6: 1.68 0.12 0.03 0.00 1.37 0.01 0.82 0.85
-6.4: 1.36 0.15 0.01 0.00 1.07 0.00 0.61 0.76
-6.2: 0.36 0.13 0.00 0.00 0.17 0.00 0.07 0.28
-6.0: 0.06 0.04 0.00 0.00 0.01 0.00 0.00 0.06
-5.4: 0.01 0.00 0.00 0.00 0.00 0.00 0.01 0.01
-5.2: 0.24 0.06 0.07 0.01 0.02 0.02 0.14 0.11
-5.0: 0.48 0.11 0.13 0.02 0.04 0.04 0.24 0.24
-4.8: 0.65 0.15 0.19 0.03 0.06 0.04 0.33 0.32
-4.6: 0.71 0.18 0.20 0.02 0.06 0.05 0.35 0.36
-4.4: 0.67 0.18 0.18 0.01 0.05 0.05 0.33 0.34
-4.2: 0.63 0.18 0.17 0.01 0.04 0.04 0.31 0.32
-4.0: 0.72 0.19 0.22 0.01 0.04 0.04 0.36 0.35
-3.8: 0.75 0.19 0.26 0.01 0.04 0.03 0.38 0.37
-3.6: 0.82 0.22 0.28 0.01 0.04 0.03 0.41 0.41
-3.4: 0.73 0.22 0.24 0.01 0.04 0.03 0.36 0.37
-3.2: 0.68 0.21 0.23 0.01 0.03 0.03 0.35 0.33
-3.0: 0.77 0.23 0.27 0.01 0.04 0.03 0.39 0.38
-2.8: 0.76 0.25 0.26 0.01 0.04 0.03 0.39 0.37
-2.6: 0.74 0.28 0.21 0.00 0.04 0.02 0.35 0.39
-2.4: 0.74 0.32 0.16 0.00 0.04 0.02 0.37 0.37
-2.2: 0.69 0.36 0.10 0.00 0.03 0.02 0.37 0.33
-2.0: 0.77 0.47 0.06 0.00 0.02 0.02 0.46 0.31
-1.8: 0.89 0.57 0.06 0.00 0.02 0.02 0.56 0.33
-1.6: 0.81 0.52 0.04 0.00 0.03 0.02 0.43 0.38
-1.4: 0.72 0.45 0.04 0.00 0.03 0.02 0.36 0.35
-1.2: 0.68 0.42 0.04 0.00 0.03 0.02 0.34 0.34
-1.0: 0.71 0.45 0.03 0.00 0.03 0.02 0.36 0.35
-0.8: 0.71 0.46 0.03 0.00 0.04 0.02 0.35 0.35
-0.6: 0.30 0.19 0.01 0.00 0.02 0.01 0.15 0.15
-0.4: 0.02 0.01 0.00 0.00 0.00 0.00 0.01 0.01
-0.2: 0.13 0.08 0.00 0.00 0.00 0.01 0.07 0.07
0.0: 0.13 0.08 0.00 0.00 0.00 0.01 0.06 0.06
0.2: 0.01 0.00 0.00 0.00 0.00 0.00 0.00 0.00
1.0: 0.05 0.03 0.00 0.00 0.00 0.00 0.00 0.05
1.2: 0.13 0.09 0.00 0.00 0.00 0.00 0.00 0.13
1.4: 0.30 0.22 0.00 0.00 0.00 0.00 0.01 0.29
1.6: 0.18 0.10 0.00 0.00 0.00 0.01 0.06 0.12
1.8: 0.14 0.07 0.00 0.00 0.00 0.01 0.07 0.08
2.0: 0.04 0.02 0.00 0.00 0.00 0.00 0.02 0.02
2.2: 0.13 0.07 0.00 0.00 0.00 0.00 0.07 0.06
2.4: 0.12 0.06 0.00 0.00 0.00 0.00 0.06 0.06
2.6: 0.02 0.01 0.00 0.00 0.00 0.00 0.01 0.01
3.2: 0.01 0.00 0.00 0.00 0.00 0.00 0.01 0.00
3.4: 0.07 0.01 0.00 0.01 0.00 0.02 0.04 0.03
3.6: 0.24 0.03 0.01 0.02 0.00 0.06 0.13 0.11
3.8: 0.24 0.04 0.01 0.02 0.00 0.06 0.12 0.12
4.0: 0.28 0.05 0.01 0.02 0.00 0.07 0.13 0.15
4.2: 0.24 0.04 0.01 0.02 0.00 0.05 0.12 0.12
4.4: 0.27 0.04 0.01 0.02 0.00 0.07 0.14 0.13
4.6: 0.32 0.05 0.01 0.02 0.00 0.08 0.16 0.16
4.8: 0.28 0.05 0.01 0.02 0.00 0.07 0.13 0.15
5.0: 0.20 0.03 0.01 0.02 0.00 0.05 0.11 0.10
5.2: 0.27 0.05 0.01 0.02 0.00 0.07 0.13 0.14
5.4: 0.29 0.05 0.01 0.02 0.00 0.08 0.15 0.14
5.6: 0.40 0.07 0.01 0.03 0.00 0.10 0.20 0.20
5.8: 0.34 0.06 0.01 0.03 0.00 0.09 0.17 0.17
6.0: 0.30 0.05 0.01 0.04 0.00 0.07 0.15 0.15
6.2: 0.38 0.07 0.02 0.05 0.00 0.09 0.19 0.19
6.4: 0.30 0.05 0.01 0.04 0.00 0.07 0.15 0.15
6.6: 0.36 0.06 0.02 0.06 0.00 0.09 0.18 0.18
6.8: 0.34 0.06 0.02 0.05 0.00 0.09 0.17 0.17
7.0: 0.25 0.04 0.01 0.03 0.00 0.06 0.13 0.12
7.2: 0.24 0.04 0.01 0.03 0.00 0.06 0.12 0.12
7.4: 0.26 0.05 0.01 0.01 0.00 0.05 0.13 0.13
7.6: 0.23 0.04 0.00 0.01 0.00 0.04 0.11 0.12
7.8: 0.21 0.04 0.00 0.01 0.00 0.04 0.11 0.10
8.0: 0.22 0.04 0.00 0.01 0.00 0.04 0.11 0.11
8.2: 0.18 0.03 0.00 0.00 0.00 0.03 0.09 0.09
8.4: 0.17 0.03 0.00 0.00 0.00 0.03 0.10 0.07
8.6: 0.25 0.04 0.01 0.00 0.00 0.03 0.14 0.12
8.8: 0.31 0.05 0.01 0.01 0.00 0.03 0.17 0.14
9.0: 0.31 0.04 0.01 0.01 0.00 0.03 0.16 0.14
9.2: 0.34 0.05 0.01 0.01 0.00 0.04 0.17 0.16
9.4: 0.30 0.04 0.01 0.00 0.00 0.03 0.14 0.16
9.6: 0.31 0.04 0.01 0.01 0.00 0.03 0.16 0.15
9.8: 0.32 0.05 0.01 0.01 0.00 0.04 0.16 0.16
10.0: 0.32 0.05 0.01 0.01 0.00 0.03 0.17 0.16
10.2: 0.31 0.04 0.01 0.01 0.00 0.03 0.15 0.17

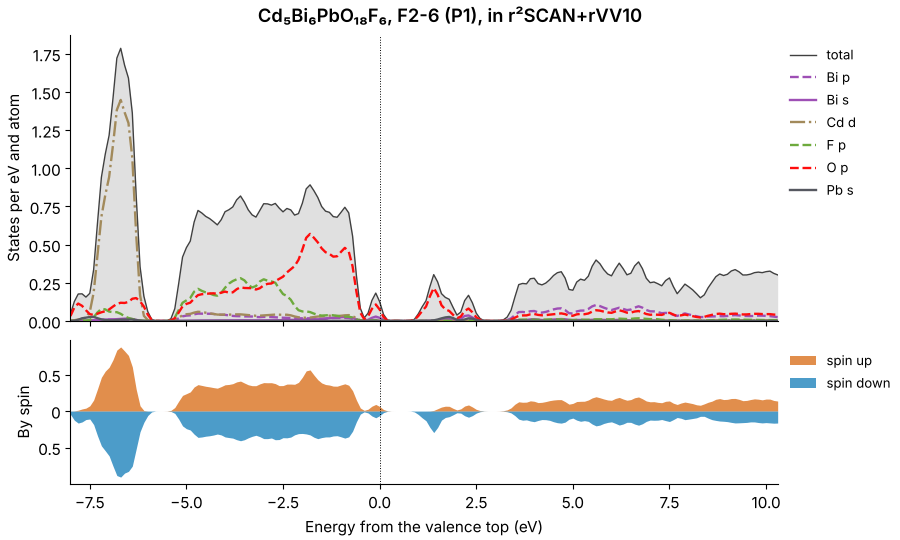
Density of states of F2-6, smeared by 0.1 eV. The gap on the k-mesh is 1.05 eV. The valence top has most weight on O p, and the conduction bottom on O p. No bands along a path were calculated for this cell of 36 atoms.

S153, an ordered state, has 36 atoms in the cell that was calculated.
Its relaxation, from the learned potential's structure, with the volume in Å³/atom, the pressure in GPa, the largest force in eV/Å and the energy in meV/atom above the last step's:
15.290 +1.91 0.544 +3.46
14.986 +2.95 0.550 +4.52
15.335 -0.01 0.108 +0.36
15.295 -0.09 0.077 +0.20
15.291 +0.01 0.035 0.00
Relaxed:
P1; a 5.588, b 7.945, c 12.691, α 90.4, β 102.3, γ 90.5
Cd 0.757 0.269 0.194
Cd 0.963 0.083 0.464
Cd 0.598 0.237 0.629
Cd 0.705 0.227 0.907
Cd 0.136 0.044 0.764
Bi 0.179 0.490 0.069
Bi 0.811 0.755 0.217
Bi 0.330 0.448 0.350
Bi 0.592 0.821 0.597
Bi 0.404 0.026 0.343
Bi 0.655 0.806 0.887
Pb 0.207 0.999 0.043
O 0.167 0.825 0.311
O 0.989 0.511 0.209
O 0.949 0.819 0.076
O 0.705 0.878 0.392
O 0.848 0.028 0.616
O 0.454 0.902 0.731
O 0.492 0.043 0.185
O 0.466 0.464 0.206
O 0.250 0.559 0.731
O 0.358 0.037 0.509
O 0.952 0.552 0.503
O 0.929 0.992 0.891
O 0.260 0.558 0.827
O 0.118 0.210 0.322
O 0.447 0.017 0.934
O 0.017 0.231 0.066
O 0.625 0.247 0.378
O 0.983 0.420 0.550
F 0.397 0.257 0.759
F 0.894 0.300 0.778
F 0.858 0.726 0.742
F 0.483 0.469 0.554
F 0.516 0.370 0.015
F 0.427 0.736 0.052
Cd has 5 to 7 O/F at 2.12–2.60 Å; Bi has 3 to 6 O/F at 2.04–2.38 Å (uncounted ones from 2.42); Pb has 6 O/F at 2.13–2.42 Å; O–O contacts of 1.21 Å.
By those neighbours, the Cd polyhedra share corners and edges with one another and form sheets; the Bi polyhedra share corners and edges with one another and form chains; no two Pb share an anion. All the bonds between cations and anions together form isolated groups and a three-dimensional network.

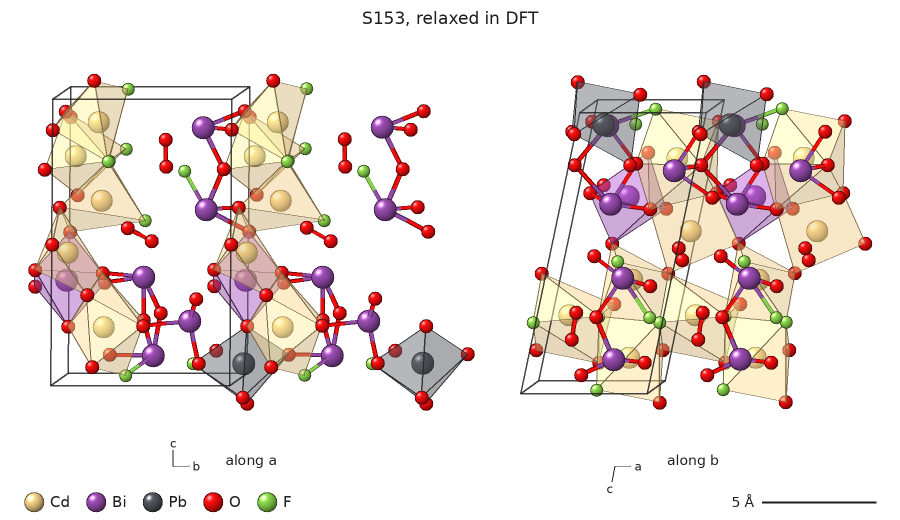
S153, relaxed in DFT, seen along a (left) and along b (right), with its conventional cell outlined. Polyhedra are drawn round Cd, Bi and Pb where four to nine neighbours enclose it.

Volume 15.29 Å³/atom. Energy +20.1 meV/atom above DFT's lowest, where the learned potential had +21.6 above its own lowest of these.
On the final k-mesh, 4×3×2, the largest force is 0.038 eV/Å.
The gap is 1.34 eV, and the smallest direct one 1.36 eV.
The valence top lies at k = (0.500, 0.333, 0.500) in the calculated cell's axes in the down spin, and is 66% O p, 17% Bi s, 6% F p and 6% Bi p. Its inverse masses along x, y and z are -0.02, 0.12 and 0.08 per electron mass.
The conduction bottom lies at k = (0.000, 0.333, 0.500) in the calculated cell's axes in the down spin, and is 93% O p. Its inverse masses along x, y and z are 0.12, 0.09 and 0.04 per electron mass.
The net moment's size is 4.00 μB for the 36 atoms, with O 0.00 to 0.90 in the atoms' spheres.
The relaxation and the bands in r²SCAN+rVV10 took 6864 s on 16 CPU cores (Intel(R) Xeon(R) Processor).
The density of states per eV and atom, smeared by 0.1 eV, against the energy in eV from the valence top. An orbital's share counts only what lies in the atoms' spheres. Energies with no states are left out. Columns: total, O p, F p, Cd d, Bi p, up, down.
-8.0: 0.04 0.02 0.00 0.00 0.00 0.04 0.00
-7.8: 0.23 0.17 0.00 0.00 0.00 0.22 0.01
-7.6: 0.25 0.19 0.00 0.01 0.00 0.14 0.11
-7.4: 0.05 0.03 0.00 0.00 0.00 0.03 0.02
-7.2: 0.14 0.03 0.00 0.03 0.00 0.05 0.08
-7.0: 0.24 0.06 0.01 0.09 0.00 0.10 0.14
-6.8: 0.67 0.09 0.03 0.46 0.00 0.29 0.38
-6.6: 1.47 0.11 0.07 1.14 0.01 0.71 0.76
-6.4: 1.70 0.11 0.05 1.39 0.01 0.84 0.87
-6.2: 1.46 0.10 0.03 1.20 0.00 0.72 0.74
-6.0: 0.88 0.11 0.02 0.66 0.00 0.36 0.51
-5.8: 0.89 0.05 0.02 0.75 0.00 0.44 0.46
-5.6: 0.21 0.03 0.00 0.15 0.00 0.09 0.12
-5.4: 0.21 0.13 0.01 0.02 0.00 0.00 0.21
-5.2: 0.03 0.02 0.00 0.00 0.00 0.00 0.03
-4.8: 0.06 0.01 0.01 0.00 0.01 0.03 0.03
-4.6: 0.39 0.10 0.10 0.03 0.03 0.20 0.19
-4.4: 0.49 0.13 0.12 0.04 0.04 0.25 0.24
-4.2: 0.68 0.20 0.16 0.05 0.05 0.35 0.34
-4.0: 0.68 0.19 0.18 0.04 0.05 0.34 0.34
-3.8: 0.72 0.20 0.20 0.04 0.05 0.36 0.36
-3.6: 0.65 0.17 0.20 0.04 0.04 0.33 0.32
-3.4: 0.64 0.17 0.20 0.03 0.04 0.32 0.32
-3.2: 0.73 0.19 0.25 0.03 0.03 0.36 0.36
-3.0: 0.72 0.20 0.24 0.03 0.03 0.37 0.36
-2.8: 0.72 0.22 0.23 0.04 0.03 0.36 0.36
-2.6: 0.71 0.21 0.24 0.04 0.03 0.36 0.35
-2.4: 0.80 0.25 0.28 0.04 0.02 0.40 0.40
-2.2: 0.72 0.25 0.22 0.03 0.02 0.35 0.36
-2.0: 0.82 0.34 0.21 0.04 0.02 0.43 0.39
-1.8: 0.89 0.43 0.18 0.04 0.02 0.51 0.38
-1.6: 0.86 0.45 0.14 0.03 0.02 0.47 0.40
-1.4: 0.79 0.44 0.10 0.03 0.02 0.40 0.38
-1.2: 0.88 0.53 0.07 0.03 0.02 0.46 0.42
-1.0: 0.88 0.55 0.06 0.04 0.01 0.47 0.41
-0.8: 0.82 0.53 0.04 0.04 0.01 0.45 0.36
-0.6: 0.66 0.42 0.03 0.03 0.01 0.34 0.33
-0.4: 0.69 0.42 0.04 0.04 0.03 0.35 0.35
-0.2: 0.42 0.25 0.02 0.02 0.02 0.23 0.18
0.0: 0.24 0.14 0.01 0.01 0.01 0.12 0.12
0.2: 0.02 0.01 0.00 0.00 0.00 0.01 0.01
1.2: 0.03 0.02 0.00 0.00 0.00 0.00 0.03
1.4: 0.18 0.13 0.00 0.00 0.00 0.00 0.18
1.6: 0.07 0.05 0.00 0.00 0.00 0.00 0.07
2.0: 0.02 0.01 0.00 0.00 0.00 0.01 0.01
2.2: 0.13 0.07 0.00 0.00 0.01 0.05 0.09
2.4: 0.33 0.19 0.00 0.00 0.01 0.09 0.24
2.6: 0.21 0.11 0.00 0.00 0.01 0.07 0.14
2.8: 0.11 0.05 0.00 0.00 0.01 0.05 0.06
3.0: 0.04 0.02 0.00 0.00 0.00 0.02 0.02
3.6: 0.03 0.00 0.00 0.00 0.01 0.02 0.01
3.8: 0.13 0.02 0.00 0.00 0.03 0.07 0.06
4.0: 0.17 0.03 0.00 0.00 0.03 0.08 0.08
4.2: 0.20 0.03 0.00 0.00 0.04 0.11 0.10
4.4: 0.18 0.03 0.00 0.00 0.04 0.09 0.09
4.6: 0.22 0.04 0.01 0.00 0.05 0.10 0.11
4.8: 0.16 0.02 0.00 0.00 0.04 0.08 0.08
5.0: 0.26 0.04 0.01 0.00 0.07 0.14 0.12
5.2: 0.28 0.04 0.01 0.00 0.07 0.14 0.14
5.4: 0.32 0.05 0.01 0.00 0.07 0.17 0.15
5.6: 0.39 0.06 0.01 0.00 0.09 0.19 0.20
5.8: 0.38 0.06 0.01 0.00 0.10 0.19 0.19
6.0: 0.37 0.06 0.01 0.00 0.10 0.18 0.19
6.2: 0.31 0.05 0.01 0.00 0.09 0.15 0.16
6.4: 0.27 0.04 0.01 0.00 0.07 0.13 0.14
6.6: 0.28 0.05 0.01 0.00 0.08 0.15 0.13
6.8: 0.37 0.06 0.01 0.00 0.10 0.19 0.18
7.0: 0.39 0.07 0.02 0.00 0.11 0.19 0.20
7.2: 0.38 0.07 0.02 0.00 0.10 0.19 0.18
7.4: 0.35 0.07 0.01 0.00 0.08 0.17 0.18
7.6: 0.20 0.04 0.01 0.00 0.05 0.10 0.10
7.8: 0.19 0.04 0.00 0.00 0.04 0.09 0.10
8.0: 0.26 0.05 0.01 0.00 0.04 0.14 0.12
8.2: 0.26 0.04 0.01 0.00 0.03 0.13 0.13
8.4: 0.25 0.04 0.01 0.00 0.03 0.11 0.13
8.6: 0.18 0.03 0.00 0.00 0.02 0.09 0.09
8.8: 0.19 0.03 0.00 0.00 0.02 0.10 0.09
9.0: 0.24 0.04 0.00 0.00 0.03 0.13 0.11
9.2: 0.29 0.05 0.01 0.00 0.04 0.14 0.14
9.4: 0.32 0.05 0.01 0.00 0.04 0.17 0.15
9.6: 0.35 0.05 0.01 0.00 0.04 0.17 0.18
9.8: 0.26 0.04 0.01 0.00 0.03 0.14 0.13
10.0: 0.35 0.05 0.01 0.01 0.03 0.19 0.16
10.2: 0.40 0.06 0.01 0.01 0.04 0.22 0.18
10.4: 0.40 0.06 0.01 0.01 0.03 0.22 0.18

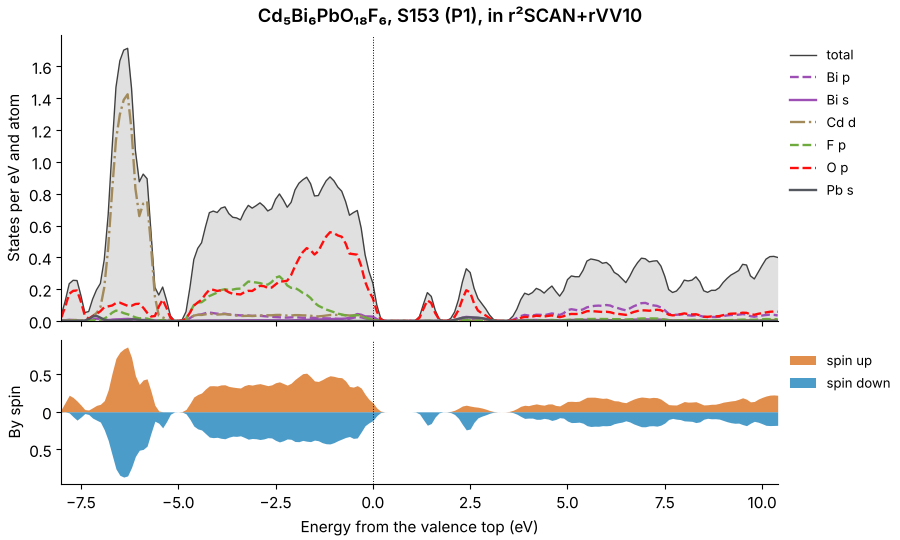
Density of states of S153, smeared by 0.1 eV. The gap on the k-mesh is 1.34 eV. The valence top has most weight on O p, and the conduction bottom on O p. No bands along a path were calculated for this cell of 36 atoms.

S186, an ordered state, has 36 atoms in the cell that was calculated.
Its relaxation, from the learned potential's structure, with the volume in Å³/atom, the pressure in GPa, the largest force in eV/Å and the energy in meV/atom above the last step's:
13.685 +3.16 0.536 +6.01
13.845 +0.26 0.099 +1.69
13.924 -0.26 0.102 +1.83
13.904 -0.03 0.033 +1.39
13.904 -0.09 0.158 +0.35
13.895 +0.03 0.055 +0.04
13.899 +0.05 0.014 0.00
Relaxed:
P1; a 7.441, b 7.882, c 9.522, α 84.6, β 87.4, γ 64.1
Cd 0.459 0.320 0.059
Cd 0.112 0.490 0.383
Cd 0.665 0.408 0.343
Cd 0.129 0.971 0.373
Cd 0.332 0.568 0.682
Bi 0.994 0.244 0.007
Bi 0.656 0.880 0.338
Bi 0.793 0.166 0.706
Bi 0.781 0.667 0.719
Bi 0.442 0.836 0.050
Bi 0.006 0.737 0.010
Pb 0.337 0.051 0.669
O 0.394 0.020 0.445
O 0.901 0.048 0.909
O 0.932 0.749 0.241
O 0.548 0.019 0.135
O 0.121 0.421 0.049
O 0.334 0.648 0.999
O 0.036 0.679 0.780
O 0.070 0.035 0.609
O 0.536 0.707 0.258
O 0.626 0.385 0.571
O 0.660 0.982 0.680
O 0.733 0.344 0.113
O 0.879 0.375 0.795
O 0.719 0.726 0.944
O 0.284 0.075 0.892
O 0.151 0.993 0.140
O 0.477 0.748 0.719
O 0.816 0.658 0.500
F 0.405 0.359 0.291
F 0.998 0.289 0.341
F 0.236 0.677 0.461
F 0.781 0.067 0.393
F 0.218 0.352 0.609
F 0.506 0.303 0.827
Cd has 6 O/F at 2.15–2.44 Å; Bi has 6 O/F at 2.01–2.35 Å; Pb has 6 O/F at 2.15–2.22 Å.
By those neighbours, the Cd polyhedra share corners and edges with one another and form a three-dimensional network; the Bi polyhedra share corners and edges with one another and form a three-dimensional network; no two Pb share an anion. All the bonds between cations and anions together form a three-dimensional network.

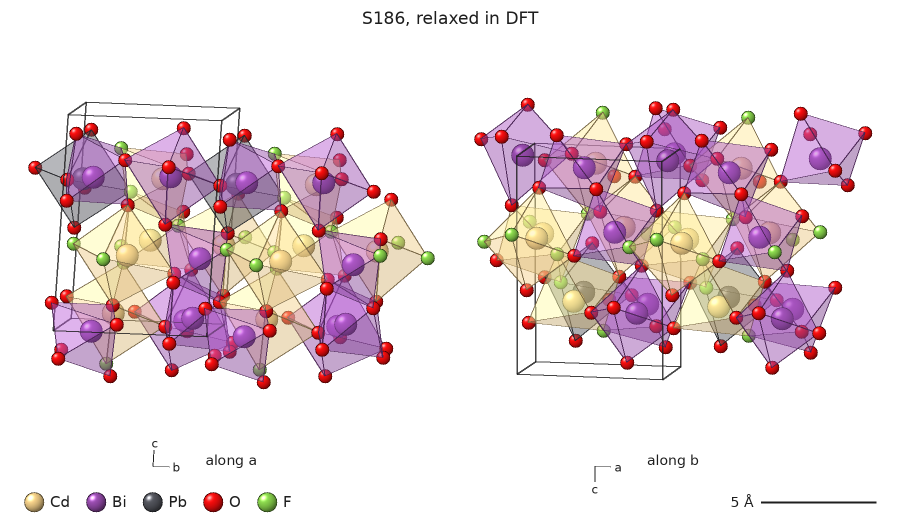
S186, relaxed in DFT, seen along a (left) and along b (right), with its conventional cell outlined. Polyhedra are drawn round Cd, Bi and Pb.

S596, an ordered state, has 36 atoms in the cell that was calculated.
Relaxed:
P1; a 7.450, b 7.709, c 9.400, α 90.8, β 90.8, γ 117.5
Cd 0.540 0.303 0.963
Cd 0.882 0.464 0.654
Cd 0.360 0.436 0.627
Cd 0.889 0.959 0.633
Cd 0.692 0.097 0.336
Bi 0.990 0.242 0.012
Bi 0.350 0.908 0.651
Bi 0.199 0.120 0.329
Bi 0.225 0.642 0.289
Bi 0.549 0.823 0.957
Bi 0.019 0.766 0.972
Pb 0.695 0.605 0.314
O 0.632 0.040 0.572
O 0.141 0.089 0.101
O 0.048 0.770 0.731
O 0.410 0.001 0.874
O 0.894 0.426 0.920
O 0.672 0.639 0.014
O 0.970 0.678 0.218
O 0.904 0.961 0.379
O 0.435 0.703 0.754
O 0.370 0.411 0.385
O 0.350 0.960 0.301
O 0.242 0.092 0.561
O 0.043 0.344 0.231
O 0.265 0.674 0.057
O 0.697 0.070 0.095
O 0.858 0.995 0.869
O 0.536 0.756 0.269
O 0.200 0.651 0.508
F 0.576 0.358 0.731
F 0.029 0.285 0.632
F 0.696 0.652 0.546
F 0.257 0.343 0.888
F 0.780 0.401 0.426
F 0.566 0.324 0.195
Cd has 6 or 7 O/F at 2.14–2.64 Å (uncounted ones from 2.59); Bi has 5 to 7 O/F at 2.02–2.74 Å (uncounted ones from 2.63); Pb has 6 O/F at 2.06–2.30 Å.
By those neighbours, the Cd polyhedra share corners and edges with one another and form sheets; the Bi polyhedra share corners and edges with one another and form a three-dimensional network; no two Pb share an anion. All the bonds between cations and anions together form a three-dimensional network.
Volume 13.30 Å³/atom. Energy +23.4 meV/atom above DFT's lowest, where the learned potential had +37.2 above its own lowest of these.
On the final k-mesh, 4×4×3, the largest force is 0.054 eV/Å.
The gap is 0.74 eV, and the smallest direct one 1.07 eV.
The valence top lies at k = (0.500, 0.500, 0.000) in the calculated cell's axes, and is 71% O p and 21% Bi s. Its inverse masses along x, y and z are 1.24, 0.50 and 0.06 per electron mass.
The conduction bottom lies at k = (0.000, 0.000, 0.000) in the calculated cell's axes, and is 60% O p and 26% Bi s. Its inverse masses along x, y and z are 0.81, 0.48 and 0.02 per electron mass.
The relaxation and the bands in r²SCAN+rVV10 took 5605 s on 16 CPU cores (Intel(R) Xeon(R) Processor).
In our DFT code, on that code's own k-mesh, r²SCAN without rVV10 gives a gap of 0.81 eV and the hybrid with 11.1% exact exchange 1.33 eV. That share is 1/ε∞, with ε∞ = 8.98 from r²SCAN's linear response for S186, since this one's own ε∞ wasn't calculated. Adding the shift gives 1.27 eV.


